# The orderings of Rb2Sr2AsN on framework F3

The nominal charges in Rb2Sr2AsN are Rb +1, Sr +2, As -3 and N -3. This lists ways in which its elements can be arranged on one framework, each relaxed, atoms and cell together. These energies come from a learned interatomic potential, not from DFT, and are for static structures at zero pressure.

Framework F3 was taken from state S15. In its cell of 48 atoms, Rb and Sr share sites, which gives 601080390 arrangements. With the shared sites taken as alike it has space group P-1, and 2 symmetry operations map the cell on itself. 679 distinct ones were relaxed. A lattice cluster expansion proposed most of them, by importance sampling, but every energy is the potential's own. In 277 the atoms left the framework as they relaxed.

The mean cell, in Å and degrees: a 11.413, b 11.715, c 15.833, α 100.3, β 110.3, γ 93.3
Its other atoms, in fractional coordinates:
As 0.045 0.433 0.783
As 0.959 0.573 0.218
As 0.487 0.432 0.807
As 0.520 0.576 0.200
As 0.550 0.927 0.787
As 0.454 0.069 0.213
As 0.010 0.943 0.815
As 0.980 0.039 0.183
N 0.825 0.231 0.906
N 0.169 0.758 0.084
N 0.804 0.746 0.918
N 0.178 0.336 0.097
N 0.339 0.729 0.910
N 0.670 0.275 0.095
N 0.179 0.240 0.083
N 0.818 0.663 0.900
The shared sites:
1 0.127 0.573 0.417
2 0.748 0.102 0.727
3 0.542 0.626 0.403
4 0.737 0.746 0.731
5 0.258 0.249 0.269
6 0.464 0.377 0.597
7 0.249 0.886 0.272
8 0.876 0.431 0.581
9 0.804 0.428 0.848
10 0.671 0.494 0.049
11 0.326 0.517 0.950
12 0.200 0.570 0.150
13 0.048 0.231 0.898
14 0.911 0.297 0.096
15 0.094 0.707 0.903
16 0.951 0.762 0.095
17 0.619 0.086 0.416
18 0.254 0.604 0.731
19 0.024 0.120 0.397
20 0.218 0.250 0.716
21 0.791 0.759 0.289
22 0.974 0.879 0.608
23 0.749 0.405 0.262
24 0.372 0.912 0.585
25 0.318 0.930 0.864
26 0.170 0.993 0.059
27 0.831 0.007 0.943
28 0.686 0.082 0.145
29 0.553 0.721 0.896
30 0.414 0.796 0.102
31 0.591 0.205 0.899
32 0.440 0.286 0.103

Each line gives the elements on the shared sites in that order, the space group before relaxing if it isn't P1, the number of arrangements that symmetry makes the same as this one, the relaxed volume in Å³/atom, and the energy in meV per atom above the lowest state of Rb2Sr2AsN that the search found. These are the 100 lowest of the 679, in no order.

Rb Rb Rb Rb Rb Rb Rb Rb Sr Sr Sr Sr Sr Sr Sr Sr Rb Rb Sr Rb Rb Rb Rb Rb Sr Sr Sr Rb Sr Sr Sr Sr, ×2, 40.16, +48.0
Rb Rb Rb Rb Sr Rb Rb Rb Sr Sr Sr Sr Sr Sr Sr Sr Rb Rb Rb Rb Rb Rb Rb Rb Sr Rb Sr Sr Sr Sr Sr Sr, ×2, 40.73, +40.1
Rb Rb Rb Rb Rb Sr Rb Rb Sr Sr Sr Sr Sr Sr Sr Sr Rb Rb Rb Rb Rb Rb Rb Rb Sr Sr Rb Sr Sr Sr Sr Sr, ×2, 40.30, +52.0
Rb Sr Rb Rb Rb Rb Rb Rb Sr Sr Sr Sr Sr Sr Sr Sr Rb Rb Rb Rb Rb Rb Rb Rb Sr Rb Sr Sr Sr Sr Sr Sr, ×2, 40.56, +39.2
Rb Rb Rb Sr Rb Rb Rb Rb Sr Sr Sr Sr Sr Sr Sr Sr Rb Rb Rb Rb Rb Rb Rb Rb Rb Sr Sr Sr Sr Sr Sr Sr, ×2, 40.56, +34.5
Rb Sr Rb Rb Rb Rb Rb Rb Sr Sr Sr Rb Sr Sr Sr Sr Rb Rb Rb Rb Rb Rb Sr Rb Rb Sr Sr Sr Sr Sr Sr Sr, ×2, 40.66, +44.5
Rb Rb Rb Rb Rb Rb Rb Rb Sr Sr Sr Sr Sr Sr Sr Sr Rb Rb Rb Rb Rb Rb Rb Sr Sr Rb Sr Sr Sr Sr Sr Sr, ×2, 40.30, +50.5
Rb Sr Rb Rb Rb Rb Rb Rb Sr Rb Sr Sr Sr Sr Sr Sr Rb Rb Rb Rb Rb Rb Sr Rb Sr Sr Rb Sr Sr Sr Sr Sr, ×2, 40.41, +39.0
Rb Sr Rb Rb Rb Rb Rb Rb Sr Sr Sr Sr Sr Sr Sr Sr Rb Rb Rb Rb Rb Rb Rb Rb Sr Sr Sr Sr Rb Sr Sr Sr, ×2, 40.76, +32.7
Rb Sr Rb Rb Rb Rb Rb Rb Sr Sr Sr Rb Sr Sr Sr Sr Rb Rb Rb Rb Rb Rb Sr Rb Sr Sr Rb Sr Sr Sr Sr Sr, ×2, 40.48, +48.7
Rb Rb Rb Sr Rb Rb Rb Rb Sr Sr Sr Sr Sr Rb Sr Sr Rb Rb Rb Rb Rb Rb Rb Rb Sr Sr Sr Sr Sr Sr Sr Sr, ×2, 40.45, +48.5
Rb Rb Rb Rb Rb Rb Rb Rb Sr Sr Rb Sr Sr Sr Sr Sr Sr Rb Rb Rb Rb Rb Rb Rb Sr Sr Sr Sr Sr Sr Sr Sr, ×2, 39.99, +45.4
Rb Rb Rb Rb Rb Rb Rb Rb Sr Sr Sr Sr Rb Sr Sr Sr Rb Rb Rb Sr Rb Rb Rb Rb Sr Sr Sr Sr Sr Sr Sr Sr, ×2, 40.40, +52.3
Rb Rb Rb Rb Sr Rb Rb Rb Sr Sr Sr Sr Sr Sr Sr Rb Rb Rb Rb Rb Rb Rb Rb Rb Sr Sr Sr Sr Sr Sr Sr Sr, ×2, 40.21, +45.4
Rb Rb Rb Rb Rb Rb Rb Rb Sr Sr Sr Sr Rb Sr Sr Sr Rb Rb Rb Rb Rb Rb Sr Rb Sr Sr Sr Sr Sr Sr Sr Sr, ×2, 40.39, +42.0
Rb Sr Rb Rb Sr Rb Rb Rb Sr Sr Sr Sr Sr Sr Sr Sr Rb Rb Rb Rb Rb Rb Rb Rb Sr Sr Sr Rb Rb Sr Sr Sr, ×2, 40.71, +51.3
Rb Sr Rb Rb Rb Rb Rb Rb Sr Sr Sr Sr Sr Sr Sr Rb Rb Rb Rb Rb Rb Rb Rb Rb Sr Sr Sr Sr Sr Sr Sr Sr, ×2, 40.48, +43.4
Rb Rb Rb Rb Rb Rb Rb Rb Sr Sr Sr Rb Sr Sr Sr Sr Rb Rb Rb Rb Rb Rb Rb Sr Sr Sr Sr Sr Sr Sr Sr Sr, ×2, 40.52, +52.2
Rb Sr Rb Rb Rb Rb Rb Rb Rb Sr Sr Sr Sr Sr Sr Sr Rb Rb Rb Rb Rb Rb Rb Rb Sr Sr Sr Sr Sr Sr Sr Sr, ×2, 40.86, +42.7
Rb Rb Rb Rb Rb Rb Rb Rb Sr Sr Rb Sr Sr Sr Sr Sr Rb Rb Rb Rb Sr Rb Rb Rb Sr Sr Sr Sr Sr Sr Sr Sr, ×2, 40.16, +42.7
Rb Rb Rb Sr Rb Rb Rb Rb Sr Sr Sr Sr Sr Sr Rb Sr Rb Rb Rb Rb Rb Rb Rb Rb Sr Sr Sr Sr Sr Sr Sr Sr, ×2, 40.34, +50.2
Rb Sr Rb Rb Rb Rb Sr Rb Sr Sr Sr Sr Sr Sr Sr Sr Rb Rb Rb Rb Rb Rb Rb Rb Sr Sr Rb Sr Rb Sr Sr Sr, ×2, 40.95, +52.3
Rb Rb Rb Rb Rb Rb Rb Rb Sr Sr Sr Sr Sr Sr Sr Sr Rb Rb Rb Rb Rb Rb Sr Rb Sr Sr Sr Sr Sr Sr Sr Rb, ×2, 40.56, +29.6
Rb Sr Rb Rb Rb Rb Rb Rb Sr Sr Rb Sr Sr Sr Sr Sr Rb Sr Rb Rb Rb Rb Rb Rb Sr Sr Sr Rb Sr Sr Sr Sr, ×2, 40.36, +45.0, left the framework
Rb Rb Rb Sr Rb Rb Rb Rb Rb Sr Sr Sr Sr Sr Sr Sr Rb Rb Rb Rb Rb Rb Rb Rb Sr Sr Sr Sr Sr Sr Sr Sr, ×2, 40.87, +40.0
Rb Sr Rb Rb Rb Rb Rb Rb Sr Rb Sr Sr Sr Sr Sr Sr Rb Sr Rb Rb Rb Rb Rb Rb Rb Sr Sr Sr Sr Sr Sr Sr, ×2, 40.19, +48.9
Sr Rb Rb Rb Rb Rb Rb Rb Sr Sr Rb Sr Sr Sr Sr Sr Rb Rb Rb Rb Rb Rb Rb Rb Sr Sr Sr Sr Sr Sr Sr Sr, ×2, 39.95, +45.9
Rb Sr Rb Rb Rb Rb Rb Rb Sr Sr Sr Sr Sr Sr Sr Sr Rb Rb Rb Rb Rb Rb Sr Rb Rb Sr Rb Sr Sr Sr Sr Sr, ×2, 39.34, +36.3, left the framework
Rb Rb Rb Rb Rb Rb Sr Rb Sr Sr Sr Sr Sr Sr Sr Sr Rb Rb Rb Rb Rb Rb Rb Rb Sr Sr Sr Sr Sr Rb Sr Sr, ×2, 40.63, +47.9
Rb Rb Rb Sr Rb Rb Rb Rb Sr Sr Sr Sr Sr Sr Sr Rb Rb Rb Rb Rb Rb Rb Rb Rb Sr Sr Sr Sr Sr Sr Sr Sr, ×2, 40.35, +49.3
Rb Rb Rb Rb Rb Rb Sr Rb Sr Rb Sr Sr Sr Sr Sr Sr Rb Rb Rb Rb Rb Rb Sr Rb Sr Sr Sr Sr Sr Sr Sr Rb, ×2, 40.60, +46.6
Rb Rb Rb Rb Rb Rb Rb Rb Rb Sr Sr Sr Sr Sr Sr Sr Rb Sr Rb Rb Rb Rb Sr Rb Sr Sr Sr Rb Sr Sr Sr Sr, ×2, 40.58, +42.0
Rb Rb Rb Rb Rb Rb Rb Rb Sr Sr Sr Sr Sr Sr Sr Sr Rb Rb Rb Rb Rb Rb Sr Rb Sr Sr Sr Sr Sr Rb Sr Sr, ×2, 40.45, +47.9
Rb Rb Rb Rb Rb Rb Sr Rb Sr Sr Rb Sr Sr Sr Sr Sr Rb Rb Rb Rb Rb Rb Rb Rb Sr Sr Sr Sr Sr Sr Sr Sr, ×2, 40.20, +34.8
Rb Rb Rb Rb Rb Rb Rb Rb Sr Sr Sr Sr Sr Sr Sr Sr Rb Rb Rb Rb Rb Rb Sr Rb Sr Sr Sr Sr Sr Sr Rb Sr, ×2, 40.53, +42.7
Rb Rb Rb Rb Rb Sr Rb Rb Sr Rb Sr Sr Sr Sr Sr Sr Rb Rb Rb Rb Rb Rb Rb Rb Sr Sr Sr Sr Sr Sr Sr Sr, ×2, 39.94, +45.7
Rb Rb Rb Sr Rb Rb Rb Rb Sr Sr Sr Rb Sr Sr Sr Sr Rb Rb Rb Rb Rb Rb Rb Rb Sr Sr Sr Sr Sr Sr Sr Sr, ×2, 40.67, +46.3
Rb Sr Rb Rb Rb Rb Rb Rb Sr Sr Sr Sr Sr Sr Sr Sr Rb Rb Rb Rb Rb Rb Rb Rb Rb Sr Sr Sr Sr Sr Sr Sr, ×2, 40.65, +33.8
Rb Sr Rb Rb Rb Rb Rb Rb Sr Sr Sr Sr Sr Sr Sr Sr Rb Rb Rb Rb Rb Rb Rb Rb Sr Sr Rb Sr Sr Sr Sr Sr, ×2, 40.62, +38.3
Rb Rb Rb Rb Sr Rb Rb Rb Sr Sr Sr Sr Sr Sr Sr Sr Rb Rb Rb Rb Rb Rb Rb Rb Sr Sr Rb Sr Sr Sr Sr Sr, ×2, 40.45, +41.9
Rb Rb Rb Rb Rb Rb Rb Rb Sr Sr Sr Sr Sr Sr Sr Sr Rb Sr Rb Rb Rb Rb Rb Rb Sr Sr Sr Sr Sr Sr Sr Rb, ×2, 40.61, +32.3
Rb Rb Rb Rb Rb Rb Rb Rb Sr Sr Sr Sr Sr Sr Sr Sr Rb Rb Rb Rb Rb Rb Sr Rb Sr Sr Sr Rb Sr Sr Sr Sr, ×2, 39.70, +34.4, left the framework
Rb Rb Rb Rb Rb Rb Rb Rb Sr Sr Rb Sr Sr Sr Sr Sr Rb Rb Rb Rb Rb Sr Rb Rb Sr Sr Sr Sr Sr Sr Sr Sr, ×2, 39.99, +48.1
Rb Rb Rb Rb Rb Sr Rb Rb Sr Sr Sr Sr Sr Sr Sr Sr Rb Rb Rb Rb Rb Rb Rb Rb Sr Sr Sr Sr Rb Sr Sr Sr, ×2, 40.44, +42.0
Rb Rb Rb Rb Rb Rb Sr Rb Sr Sr Rb Sr Sr Sr Sr Sr Rb Rb Rb Rb Rb Rb Sr Rb Sr Sr Rb Sr Sr Sr Sr Sr, ×2, 40.21, +50.0
Rb Rb Rb Rb Rb Rb Rb Rb Sr Sr Sr Sr Sr Sr Sr Sr Rb Rb Rb Rb Rb Rb Rb Sr Rb Sr Sr Sr Sr Sr Sr Sr, ×2, 40.19, +44.5
Rb Rb Rb Rb Rb Rb Rb Rb Sr Rb Rb Sr Sr Sr Sr Sr Rb Sr Rb Rb Rb Rb Sr Rb Sr Sr Sr Sr Sr Sr Sr Sr, P-1, ×1, 40.15, +36.5
Rb Rb Rb Rb Rb Rb Rb Rb Sr Sr Sr Sr Sr Sr Sr Sr Sr Rb Rb Rb Rb Rb Rb Rb Sr Sr Sr Sr Sr Sr Sr Rb, ×2, 40.37, +39.8
Rb Rb Rb Rb Rb Rb Rb Rb Sr Sr Sr Sr Rb Sr Sr Sr Rb Sr Rb Rb Rb Rb Rb Rb Sr Sr Sr Sr Sr Sr Sr Sr, ×2, 40.42, +41.9
Rb Rb Rb Rb Rb Rb Rb Rb Sr Sr Sr Sr Sr Sr Sr Sr Rb Rb Rb Rb Rb Rb Sr Rb Rb Sr Sr Sr Sr Sr Sr Sr, ×2, 40.48, +38.4
Rb Rb Rb Rb Rb Rb Rb Rb Sr Rb Sr Sr Sr Sr Sr Sr Rb Sr Rb Rb Rb Rb Rb Rb Sr Sr Sr Sr Sr Sr Sr Sr, ×2, 40.20, +34.6
Rb Rb Rb Rb Rb Rb Rb Rb Sr Sr Sr Rb Sr Sr Sr Sr Rb Sr Rb Rb Rb Rb Rb Rb Sr Sr Sr Sr Sr Sr Sr Sr, ×2, 40.66, +40.8
Sr Rb Rb Rb Rb Rb Rb Rb Sr Sr Sr Sr Sr Rb Sr Sr Rb Rb Rb Rb Rb Rb Rb Rb Sr Sr Sr Sr Sr Sr Sr Sr, ×2, 40.15, +52.4
Rb Rb Rb Rb Rb Rb Rb Rb Sr Sr Sr Sr Sr Sr Sr Sr Rb Rb Sr Rb Rb Rb Rb Rb Sr Sr Sr Sr Rb Sr Sr Sr, ×2, 40.55, +42.9
Rb Rb Rb Rb Rb Rb Rb Rb Sr Sr Sr Sr Sr Sr Sr Sr Rb Rb Rb Rb Rb Rb Sr Rb Sr Sr Rb Sr Sr Sr Sr Sr, ×2, 40.52, +39.2
Rb Rb Rb Rb Rb Rb Rb Rb Sr Sr Rb Sr Rb Sr Sr Sr Rb Sr Rb Rb Rb Rb Sr Rb Sr Sr Sr Sr Sr Sr Sr Sr, ×2, 40.04, +51.7
Rb Rb Rb Rb Rb Rb Sr Rb Sr Sr Sr Sr Sr Sr Sr Sr Rb Rb Rb Rb Rb Rb Rb Rb Rb Sr Sr Sr Sr Sr Sr Sr, ×2, 40.35, +35.6, left the framework
Rb Rb Rb Rb Rb Rb Rb Rb Sr Sr Sr Sr Sr Sr Rb Sr Rb Rb Rb Sr Rb Rb Rb Rb Sr Sr Sr Sr Sr Sr Sr Sr, ×2, 40.37, +49.0
Rb Rb Rb Rb Rb Rb Rb Rb Sr Sr Sr Rb Sr Sr Sr Sr Sr Rb Rb Rb Rb Rb Rb Rb Sr Sr Sr Sr Sr Sr Sr Sr, ×2, 40.53, +51.3
Rb Rb Rb Rb Rb Rb Rb Rb Sr Sr Sr Sr Sr Sr Sr Sr Rb Rb Sr Rb Rb Rb Rb Rb Sr Rb Sr Sr Sr Sr Sr Sr, ×2, 40.35, +51.2
Rb Sr Rb Rb Rb Rb Rb Rb Sr Sr Rb Sr Sr Sr Sr Sr Rb Rb Rb Rb Rb Rb Sr Rb Rb Sr Sr Sr Sr Sr Sr Sr, ×2, 40.24, +51.9
Rb Rb Rb Rb Rb Rb Rb Rb Rb Sr Sr Sr Sr Sr Sr Sr Rb Sr Rb Rb Rb Rb Rb Rb Sr Sr Sr Sr Sr Sr Sr Sr, ×2, 40.69, +37.3
Rb Sr Rb Sr Rb Rb Rb Rb Sr Sr Sr Rb Sr Sr Sr Sr Rb Rb Rb Rb Rb Rb Rb Rb Rb Sr Sr Sr Sr Sr Sr Sr, ×2, 40.90, +47.8
Rb Rb Rb Rb Rb Rb Rb Rb Sr Sr Sr Sr Sr Sr Sr Sr Rb Rb Rb Rb Sr Rb Rb Rb Sr Rb Sr Sr Sr Sr Sr Sr, ×2, 40.44, +47.6
Sr Rb Rb Rb Rb Rb Rb Rb Sr Sr Sr Sr Sr Sr Sr Sr Rb Rb Rb Rb Rb Rb Rb Rb Rb Sr Sr Sr Sr Sr Sr Sr, ×2, 40.18, +47.6
Rb Rb Rb Rb Rb Rb Rb Rb Sr Rb Sr Sr Sr Sr Sr Sr Rb Sr Rb Rb Rb Rb Sr Rb Rb Sr Sr Sr Sr Sr Sr Sr, ×2, 40.32, +47.2
Rb Rb Sr Rb Rb Rb Rb Rb Sr Sr Sr Sr Sr Sr Sr Sr Rb Rb Rb Rb Rb Rb Rb Rb Sr Sr Sr Rb Sr Sr Sr Sr, ×2, 40.21, +49.5
Rb Rb Rb Rb Rb Rb Rb Rb Sr Rb Sr Sr Sr Sr Sr Sr Rb Rb Rb Rb Sr Rb Rb Rb Sr Sr Sr Sr Sr Sr Sr Sr, ×2, 40.10, +42.8
Rb Rb Rb Rb Rb Rb Rb Rb Sr Sr Sr Sr Sr Sr Sr Sr Rb Rb Rb Rb Rb Rb Rb Rb Sr Sr Sr Sr Sr Sr Sr Sr, P-1, ×1, 40.56, +13.8
Rb Rb Rb Rb Rb Rb Rb Rb Sr Sr Rb Sr Sr Sr Sr Sr Rb Rb Rb Rb Rb Rb Rb Sr Sr Sr Sr Sr Sr Sr Sr Sr, ×2, 39.97, +44.8
Rb Rb Rb Rb Rb Rb Rb Rb Sr Sr Sr Rb Sr Sr Sr Sr Rb Rb Rb Rb Sr Rb Rb Rb Sr Sr Sr Sr Sr Sr Sr Sr, ×2, 40.72, +45.5
Rb Rb Rb Rb Rb Rb Sr Rb Sr Sr Sr Sr Sr Sr Rb Sr Rb Rb Rb Rb Rb Rb Rb Rb Sr Sr Sr Sr Sr Sr Sr Sr, ×2, 40.60, +38.4
Rb Rb Rb Rb Sr Rb Rb Rb Sr Sr Rb Sr Sr Sr Sr Sr Rb Sr Rb Rb Rb Rb Rb Rb Sr Sr Sr Sr Rb Sr Sr Sr, ×2, 40.48, +50.1
Rb Rb Rb Rb Sr Rb Rb Rb Sr Sr Rb Sr Sr Sr Sr Sr Rb Rb Rb Rb Rb Rb Rb Rb Sr Sr Sr Sr Sr Sr Sr Sr, ×2, 40.17, +38.4
Rb Rb Rb Sr Rb Rb Rb Rb Sr Sr Sr Sr Sr Sr Sr Sr Rb Rb Rb Rb Rb Rb Rb Rb Sr Sr Sr Sr Sr Sr Sr Rb, ×2, 40.43, +36.1
Rb Rb Rb Rb Rb Sr Rb Rb Sr Sr Sr Sr Sr Sr Sr Sr Rb Rb Rb Rb Rb Rb Rb Rb Sr Sr Sr Sr Sr Sr Sr Rb, ×2, 40.48, +43.9
Rb Sr Rb Rb Rb Rb Rb Rb Sr Sr Rb Sr Sr Sr Sr Sr Rb Rb Rb Rb Rb Rb Rb Rb Sr Sr Sr Sr Sr Sr Sr Sr, ×2, 40.20, +35.2
Rb Rb Rb Rb Rb Rb Rb Sr Sr Sr Sr Sr Sr Sr Sr Sr Rb Rb Rb Rb Rb Rb Rb Rb Sr Sr Sr Sr Rb Sr Sr Sr, ×2, 40.27, +41.1
Rb Rb Rb Rb Rb Rb Rb Rb Sr Sr Sr Sr Sr Sr Sr Sr Sr Rb Rb Rb Rb Rb Rb Rb Rb Sr Sr Sr Sr Sr Sr Sr, ×2, 40.20, +46.5
Rb Rb Rb Rb Rb Rb Sr Rb Rb Sr Sr Sr Sr Sr Sr Sr Rb Rb Rb Rb Rb Rb Rb Rb Sr Sr Sr Sr Sr Sr Sr Sr, ×2, 40.86, +33.6
Rb Rb Rb Rb Rb Rb Rb Rb Sr Sr Sr Sr Sr Sr Sr Sr Rb Rb Rb Sr Rb Rb Rb Rb Sr Sr Sr Sr Rb Sr Sr Sr, ×2, 40.59, +40.2
Rb Sr Rb Rb Rb Rb Rb Rb Sr Sr Sr Sr Rb Sr Sr Sr Rb Rb Rb Rb Rb Rb Rb Rb Sr Sr Sr Sr Sr Sr Sr Sr, ×2, 40.51, +40.5
Rb Sr Rb Rb Rb Rb Rb Rb Sr Sr Rb Sr Sr Sr Sr Sr Rb Sr Rb Rb Rb Rb Rb Rb Sr Sr Rb Sr Sr Sr Sr Sr, ×2, 40.35, +50.3, left the framework
Rb Rb Rb Rb Rb Rb Rb Sr Sr Sr Sr Sr Sr Sr Sr Sr Rb Rb Rb Rb Rb Rb Rb Rb Sr Sr Rb Sr Sr Sr Sr Sr, ×2, 40.22, +49.3
Rb Rb Rb Rb Rb Rb Rb Rb Sr Sr Sr Sr Sr Rb Sr Sr Rb Sr Rb Rb Rb Rb Rb Rb Sr Sr Sr Sr Sr Sr Sr Sr, ×2, 40.45, +42.8
Rb Rb Rb Rb Sr Rb Rb Rb Sr Sr Sr Sr Sr Sr Sr Sr Rb Rb Rb Rb Rb Rb Rb Rb Sr Sr Sr Sr Sr Sr Sr Rb, ×2, 40.63, +31.4, left the framework
Sr Rb Rb Rb Rb Rb Rb Rb Sr Sr Sr Sr Sr Sr Sr Rb Rb Rb Rb Rb Rb Rb Rb Rb Sr Sr Sr Sr Sr Sr Sr Sr, ×2, 40.08, +50.8
Rb Rb Rb Rb Rb Rb Rb Rb Sr Rb Sr Sr Sr Sr Sr Sr Rb Rb Rb Rb Rb Rb Sr Rb Sr Sr Sr Sr Sr Sr Sr Sr, ×2, 40.19, +24.9
Rb Rb Rb Sr Rb Rb Rb Rb Sr Sr Rb Sr Sr Sr Sr Sr Rb Rb Rb Rb Rb Rb Rb Rb Sr Sr Sr Sr Sr Sr Sr Sr, ×2, 40.28, +39.1
Rb Rb Rb Rb Rb Rb Rb Rb Sr Sr Sr Sr Sr Sr Sr Sr Rb Rb Rb Sr Rb Rb Rb Rb Sr Rb Sr Sr Sr Sr Sr Sr, ×2, 40.52, +48.6
Rb Rb Rb Sr Rb Rb Rb Rb Sr Sr Sr Sr Sr Sr Sr Sr Rb Rb Rb Rb Rb Rb Rb Rb Sr Sr Sr Sr Sr Sr Rb Sr, ×2, 40.52, +51.4
Rb Rb Rb Rb Rb Sr Rb Rb Sr Sr Rb Sr Sr Sr Sr Sr Rb Rb Rb Rb Rb Rb Rb Rb Sr Sr Sr Sr Sr Sr Sr Sr, ×2, 39.96, +45.5
Rb Rb Rb Rb Rb Rb Rb Rb Sr Sr Sr Sr Sr Sr Sr Sr Rb Rb Rb Rb Rb Sr Rb Rb Sr Sr Sr Sr Rb Sr Sr Sr, ×2, 40.46, +42.5
Rb Rb Rb Rb Rb Rb Sr Rb Sr Sr Sr Sr Sr Sr Sr Sr Rb Rb Rb Rb Rb Rb Sr Rb Sr Sr Sr Rb Sr Sr Sr Rb, ×2, 40.82, +48.8
Rb Rb Rb Rb Rb Rb Rb Rb Sr Sr Sr Rb Sr Sr Sr Sr Rb Rb Rb Sr Rb Rb Rb Rb Sr Sr Sr Sr Sr Sr Sr Sr, ×2, 40.73, +51.4
Rb Sr Rb Rb Rb Rb Rb Rb Sr Rb Sr Sr Sr Sr Sr Sr Rb Rb Rb Rb Rb Rb Sr Rb Sr Sr Sr Rb Sr Sr Sr Sr, ×2, 40.16, +50.8
Rb Rb Rb Rb Rb Rb Rb Rb Sr Sr Sr Sr Sr Sr Sr Sr Rb Rb Rb Rb Rb Rb Sr Rb Sr Rb Sr Sr Sr Sr Sr Sr, ×2, 40.36, +38.7
Rb Rb Rb Rb Rb Rb Rb Rb Sr Sr Sr Sr Sr Sr Rb Sr Rb Sr Rb Rb Rb Rb Rb Rb Sr Sr Sr Sr Sr Sr Sr Sr, ×2, 40.57, +46.1
Rb Rb Rb Rb Rb Rb Sr Rb Sr Sr Sr Sr Sr Sr Sr Sr Rb Rb Rb Rb Rb Rb Rb Rb Sr Sr Sr Sr Rb Sr Sr Sr, ×2, 40.69, +31.0
Rb Rb Rb Sr Rb Rb Rb Rb Sr Sr Sr Sr Sr Sr Sr Sr Rb Rb Rb Rb Rb Rb Rb Rb Sr Sr Sr Rb Sr Sr Sr Sr, ×2, 40.32, +40.0, left the framework

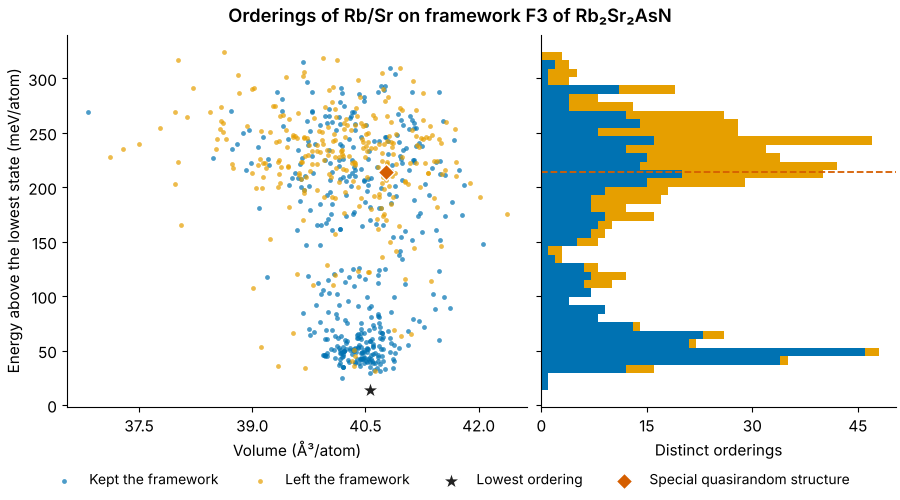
A sample of 679 orderings of Rb/Sr in the 48-atom cell of framework F3, weighted towards low energies, lies from +13.8 to +324.6 meV/atom once relaxed. The special quasirandom structure lies at +214.0. In 277 the atoms left the framework.
